# Absorption with the atoms in motion: KY6AgAuBr21, polymorph F2

The nominal charges in KY6AgAuBr21 are K +1, Y +3, Ag +1, Au +1 and Br -1.

## Absorption with the atoms in motion, of KY6AgAuBr21 in polymorph F2

Structure: F2-1 (P1), 60 atoms, which stands for 68% of the polymorph's weight at 300 K; these results are for that ordering alone

Displacing a supercell's atoms lets light drive transitions that the static crystal forbids, by momentum or by symmetry, and it shifts and smears the allowed ones. So the independent-particle spectrum of the main supercell of 60 atoms, from the calculation of the gap against temperature, is compared at rest and as displaced for 300 K. Each is VASP's, in r²SCAN+rVV10 at the held density, on a 2×2×2 mesh of 4 distinct wave vectors, with Gaussians of 0.1 eV. It is used up to 5.20 eV, within which the empty bands cover every transition. The density comes from one wave vector and the mesh need not have the crystal's symmetry, so directions that should be alike can differ a little.

### At rest

The least gap on the mesh is 3.1713 eV. VASP printed these diagonal components:

```
  frequency dependent IMAGINARY DIELECTRIC FUNCTION (independent particle, no local field effects) density-density
     E(ev)      X         Y         Z
    1.500000    0.000000    0.000000    0.000000
    1.600000    0.000000    0.000000    0.000000
    1.700000    0.000000    0.000000    0.000000
    1.800000    0.000000    0.000000    0.000000
    1.900000    0.000000    0.000000    0.000000
    2.000000    0.000000    0.000000    0.000000
    2.100000    0.000000    0.000000    0.000000
    2.200000    0.000000    0.000000    0.000000
    2.300000    0.000000    0.000000    0.000000
    2.400000    0.000000    0.000000    0.000000
    2.500000    0.000000    0.000000    0.000000
    2.600000    0.000000    0.000000    0.000000
    2.700000    0.000000    0.000000    0.000000
    2.800000    0.000000    0.000000    0.000000
    2.900000    0.000003    0.000002    0.000003
    3.000000    0.000287    0.000211    0.000324
    3.100000    0.004393    0.003274    0.004826
    3.200000    0.011577    0.008439    0.012147
    3.300000    0.021816    0.022555    0.022338
    3.400000    0.046574    0.090098    0.055298
    3.500000    0.080439    0.170204    0.114284
    3.600000    0.160347    0.437909    0.306464
    3.700000    0.195771    0.721024    0.340454
    3.800000    0.193692    0.656496    0.285360
    3.900000    0.250629    0.548337    0.312795
    4.000000    0.429267    0.507318    0.361085
    4.100000    0.554211    0.500486    0.483502
    4.200000    0.578159    0.573948    0.637049
    4.300000    0.724075    0.689453    0.892837
    4.400000    1.016502    0.977065    1.173696
    4.500000    1.393830    1.375627    1.535549
    4.600000    1.750845    1.763953    1.971014
    4.700000    2.184458    2.124936    2.367656
    4.800000    2.677079    2.382514    2.900738
    4.900000    3.143297    2.683852    3.224013
    5.000000    3.574620    3.195763    3.516691
    5.100000    3.973474    4.006742    4.111783
    5.200000    4.265682    4.270470    4.645719
```

### At 300 K, snapshot 2

The least gap on the mesh is 2.9318 eV. VASP printed these diagonal components:

```
  frequency dependent IMAGINARY DIELECTRIC FUNCTION (independent particle, no local field effects) density-density
     E(ev)      X         Y         Z
    1.500000    0.000000    0.000000    0.000000
    1.600000    0.000000    0.000000    0.000000
    1.700000    0.000000    0.000000    0.000000
    1.800000    0.000000    0.000000    0.000000
    1.900000    0.000000    0.000000    0.000000
    2.000000    0.000000    0.000000    0.000000
    2.100000    0.000000    0.000000    0.000000
    2.200000    0.000000    0.000000    0.000000
    2.300000    0.000000    0.000000    0.000000
    2.400000    0.000000    0.000000    0.000000
    2.500000    0.000000    0.000000    0.000000
    2.600000    0.000000    0.000000    0.000000
    2.700000    0.000004    0.000012    0.000013
    2.800000    0.000169    0.000505    0.000545
    2.900000    0.000979    0.002940    0.003165
    3.000000    0.001261    0.005929    0.004726
    3.100000    0.004110    0.029662    0.019085
    3.200000    0.006327    0.065401    0.030354
    3.300000    0.026405    0.309185    0.088346
    3.400000    0.072194    0.378588    0.122907
    3.500000    0.138576    0.111649    0.104774
    3.600000    0.228066    0.173437    0.227265
    3.700000    0.195120    0.385400    0.221238
    3.800000    0.237334    0.528304    0.211781
    3.900000    0.334973    0.558681    0.322997
    4.000000    0.503272    0.695797    0.460270
    4.100000    0.707325    0.910065    0.742291
    4.200000    0.876017    1.006406    0.905350
    4.300000    1.146301    1.082845    1.061890
    4.400000    1.378352    1.113401    1.315510
    4.500000    1.506975    1.298256    1.754615
    4.600000    1.805329    1.728715    2.396678
    4.700000    2.414501    2.178984    3.004040
    4.800000    2.987438    2.557546    3.193124
    4.900000    3.387011    3.129697    3.419502
    5.000000    3.956555    3.641138    3.718119
    5.100000    4.121475    3.807116    3.993363
    5.200000    4.163663    4.010241    4.135617
```

### At 300 K, snapshot 4

The least gap on the mesh is 2.9418 eV. VASP printed these diagonal components:

```
  frequency dependent IMAGINARY DIELECTRIC FUNCTION (independent particle, no local field effects) density-density
     E(ev)      X         Y         Z
    1.500000    0.000000    0.000000    0.000000
    1.600000    0.000000    0.000000    0.000000
    1.700000    0.000000    0.000000    0.000000
    1.800000    0.000000    0.000000    0.000000
    1.900000    0.000000    0.000000    0.000000
    2.000000    0.000000    0.000000    0.000000
    2.100000    0.000000    0.000000    0.000000
    2.200000    0.000000    0.000000    0.000000
    2.300000    0.000000    0.000000    0.000000
    2.400000    0.000000    0.000000    0.000000
    2.500000    0.000000    0.000000    0.000000
    2.600000    0.000000    0.000000    0.000000
    2.700000    0.000031    0.000015    0.000027
    2.800000    0.001875    0.000875    0.001516
    2.900000    0.020311    0.008289    0.014991
    3.000000    0.053597    0.024586    0.033657
    3.100000    0.056196    0.049279    0.026097
    3.200000    0.052898    0.050908    0.021475
    3.300000    0.091169    0.065191    0.030159
    3.400000    0.103471    0.123830    0.048165
    3.500000    0.141700    0.251008    0.094882
    3.600000    0.206662    0.363930    0.145867
    3.700000    0.242161    0.412046    0.218189
    3.800000    0.218939    0.427303    0.259957
    3.900000    0.270278    0.419524    0.349843
    4.000000    0.395841    0.574905    0.494087
    4.100000    0.463583    0.718958    0.552281
    4.200000    0.636005    0.921732    0.722217
    4.300000    0.856682    1.197587    1.041638
    4.400000    1.138074    1.587009    1.391893
    4.500000    1.605408    1.771416    1.676559
    4.600000    1.925789    1.910448    1.981517
    4.700000    2.324010    2.113209    2.494492
    4.800000    2.748857    2.420146    2.841800
    4.900000    3.131874    2.917225    3.089027
    5.000000    3.174119    3.268174    3.584438
    5.100000    3.194552    3.430149    3.797860
    5.200000    3.435390    3.473860    4.066819
```

### At 300 K, snapshot 6

The least gap on the mesh is 3.1525 eV. VASP printed these diagonal components:

```
  frequency dependent IMAGINARY DIELECTRIC FUNCTION (independent particle, no local field effects) density-density
     E(ev)      X         Y         Z
    1.500000    0.000000    0.000000    0.000000
    1.600000    0.000000    0.000000    0.000000
    1.700000    0.000000    0.000000    0.000000
    1.800000    0.000000    0.000000    0.000000
    1.900000    0.000000    0.000000    0.000000
    2.000000    0.000000    0.000000    0.000000
    2.100000    0.000000    0.000000    0.000000
    2.200000    0.000000    0.000000    0.000000
    2.300000    0.000000    0.000000    0.000000
    2.400000    0.000000    0.000000    0.000000
    2.500000    0.000000    0.000000    0.000000
    2.600000    0.000000    0.000000    0.000000
    2.700000    0.000000    0.000000    0.000000
    2.800000    0.000000    0.000000    0.000000
    2.900000    0.000003    0.000004    0.000001
    3.000000    0.000194    0.000299    0.000052
    3.100000    0.002605    0.003104    0.000705
    3.200000    0.013773    0.016525    0.007651
    3.300000    0.062310    0.175365    0.077646
    3.400000    0.120561    0.405063    0.180827
    3.500000    0.061288    0.159687    0.135363
    3.600000    0.096690    0.106998    0.134805
    3.700000    0.182153    0.238481    0.192591
    3.800000    0.186307    0.378538    0.283601
    3.900000    0.246189    0.529895    0.297116
    4.000000    0.582548    0.703583    0.409731
    4.100000    0.931905    0.718354    0.630591
    4.200000    0.981312    0.762039    0.891420
    4.300000    1.025430    0.796064    1.002853
    4.400000    1.207385    0.911326    1.268799
    4.500000    1.532670    1.152434    1.602746
    4.600000    1.842467    1.518663    2.010375
    4.700000    2.131012    1.842111    2.345395
    4.800000    2.368396    2.248170    2.688681
    4.900000    2.666754    2.579693    3.236391
    5.000000    2.980151    2.991650    3.799458
    5.100000    3.314161    3.621012    4.200745
    5.200000    3.621976    4.022535    4.456928
```

### At 300 K, snapshot 8

The least gap on the mesh is 2.1706 eV. VASP printed these diagonal components:

```
  frequency dependent IMAGINARY DIELECTRIC FUNCTION (independent particle, no local field effects) density-density
     E(ev)      X         Y         Z
    1.500000    0.000000    0.000000    0.000000
    1.600000    0.000000    0.000000    0.000000
    1.700000    0.000000    0.000000    0.000000
    1.800000    0.000000    0.000000    0.000000
    1.900000    0.000001    0.000010    0.000009
    2.000000    0.000106    0.000842    0.000790
    2.100000    0.001331    0.010729    0.010206
    2.200000    0.003533    0.032331    0.028855
    2.300000    0.004343    0.045218    0.037103
    2.400000    0.001375    0.014495    0.011775
    2.500000    0.000628    0.012353    0.009215
    2.600000    0.010933    0.222171    0.161954
    2.700000    0.036238    0.601287    0.427466
    2.800000    0.037632    0.288697    0.210272
    2.900000    0.063088    0.202985    0.195428
    3.000000    0.151373    0.179221    0.169726
    3.100000    0.162756    0.125951    0.109720
    3.200000    0.174111    0.140321    0.104407
    3.300000    0.236777    0.258810    0.159987
    3.400000    0.297111    0.394402    0.266729
    3.500000    0.327868    0.386073    0.308588
    3.600000    0.366572    0.369473    0.298127
    3.700000    0.427164    0.412353    0.258129
    3.800000    0.603345    0.483852    0.314677
    3.900000    0.827636    0.556775    0.462869
    4.000000    0.842736    0.569367    0.662765
    4.100000    0.899945    0.693881    0.928271
    4.200000    1.049962    0.804297    1.034526
    4.300000    1.255524    0.865006    1.132108
    4.400000    1.428441    1.022033    1.389535
    4.500000    1.546621    1.434872    1.662362
    4.600000    1.914784    1.782458    2.099775
    4.700000    2.291878    2.066104    2.608331
    4.800000    2.605440    2.489066    3.036427
    4.900000    3.109087    2.838968    3.547185
    5.000000    3.375086    3.259174    3.970870
    5.100000    3.613205    3.582784    4.056046
    5.200000    4.031840    3.761560    4.146969
```

### The onset and the weight

VASP's data file has the same curves more finely. Averaged over the three directions, over steps of 0.02 eV, and over each pair of arrangements, they are:

```
E (eV), at rest, snapshots 2 and 4, snapshots 6 and 8
1.96 0.0000 0.0000 0.0001
1.98 0.0000 0.0000 0.0002
2.00 0.0000 0.0000 0.0003
2.02 0.0000 0.0000 0.0006
2.04 0.0000 0.0000 0.0010
2.06 0.0000 0.0000 0.0017
2.08 0.0000 0.0000 0.0026
2.10 0.0000 0.0000 0.0037
2.12 0.0000 0.0000 0.0050
2.14 0.0000 0.0000 0.0064
2.16 0.0000 0.0000 0.0079
2.18 0.0000 0.0000 0.0093
2.20 0.0000 0.0000 0.0108
2.22 0.0000 0.0000 0.0122
2.24 0.0000 0.0000 0.0135
2.26 0.0000 0.0000 0.0144
2.28 0.0000 0.0000 0.0148
2.30 0.0000 0.0000 0.0144
2.32 0.0000 0.0000 0.0132
2.34 0.0000 0.0000 0.0113
2.36 0.0000 0.0000 0.0090
2.38 0.0000 0.0000 0.0067
2.40 0.0000 0.0000 0.0046
2.42 0.0000 0.0000 0.0030
2.44 0.0000 0.0000 0.0020
2.46 0.0000 0.0000 0.0016
2.48 0.0000 0.0000 0.0021
2.50 0.0000 0.0000 0.0038
2.52 0.0000 0.0000 0.0076
2.54 0.0000 0.0000 0.0146
2.56 0.0000 0.0000 0.0261
2.58 0.0000 0.0000 0.0432
2.60 0.0000 0.0000 0.0662
2.62 0.0000 0.0000 0.0938
2.64 0.0000 0.0000 0.1232
2.66 0.0000 0.0000 0.1498
2.68 0.0000 0.0000 0.1689
2.70 0.0000 0.0000 0.1767
2.72 0.0000 0.0000 0.1720
2.74 0.0000 0.0001 0.1564
2.76 0.0000 0.0002 0.1341
2.78 0.0000 0.0005 0.1104
2.80 0.0000 0.0009 0.0898
2.82 0.0000 0.0017 0.0756
2.84 0.0000 0.0027 0.0687
2.86 0.0000 0.0042 0.0680
2.88 0.0000 0.0062 0.0716
2.90 0.0000 0.0085 0.0769
2.92 0.0000 0.0110 0.0819
2.94 0.0000 0.0136 0.0852
2.96 0.0001 0.0161 0.0865
2.98 0.0001 0.0185 0.0857
3.00 0.0003 0.0206 0.0834
3.02 0.0006 0.0227 0.0801
3.04 0.0010 0.0247 0.0764
3.06 0.0018 0.0268 0.0728
3.08 0.0028 0.0288 0.0697
3.10 0.0042 0.0307 0.0675
3.12 0.0057 0.0322 0.0664
3.14 0.0073 0.0332 0.0665
3.16 0.0088 0.0340 0.0679
3.18 0.0099 0.0353 0.0710
3.20 0.0107 0.0381 0.0763
3.22 0.0114 0.0436 0.0847
3.24 0.0124 0.0528 0.0969
3.26 0.0142 0.0662 0.1138
3.28 0.0174 0.0831 0.1356
3.30 0.0223 0.1017 0.1620
3.32 0.0292 0.1195 0.1915
3.34 0.0374 0.1336 0.2212
3.36 0.0464 0.1421 0.2475
3.38 0.0555 0.1443 0.2669
3.40 0.0640 0.1414 0.2768
3.42 0.0719 0.1357 0.2768
3.44 0.0800 0.1306 0.2687
3.46 0.0898 0.1287 0.2558
3.48 0.1032 0.1320 0.2419
3.50 0.1221 0.1408 0.2301
3.52 0.1478 0.1544 0.2221
3.54 0.1805 0.1714 0.2185
3.56 0.2190 0.1898 0.2188
3.58 0.2604 0.2077 0.2226
3.60 0.3013 0.2241 0.2289
3.62 0.3386 0.2382 0.2373
3.64 0.3697 0.2503 0.2474
3.66 0.3935 0.2608 0.2588
3.68 0.4097 0.2702 0.2714
3.70 0.4187 0.2790 0.2852
3.72 0.4206 0.2872 0.3003
3.74 0.4161 0.2947 0.3169
3.76 0.4062 0.3014 0.3350
3.78 0.3928 0.3077 0.3545
3.80 0.3787 0.3140 0.3751
3.82 0.3668 0.3211 0.3966
3.84 0.3594 0.3301 0.4185
3.86 0.3580 0.3419 0.4408
3.88 0.3622 0.3572 0.4635
3.90 0.3707 0.3763 0.4868
3.92 0.3821 0.3993 0.5111
3.94 0.3947 0.4258 0.5371
3.96 0.4075 0.4554 0.5651
3.98 0.4200 0.4873 0.5957
4.00 0.4326 0.5207 0.6286
4.02 0.4459 0.5548 0.6634
4.04 0.4605 0.5885 0.6990
4.06 0.4768 0.6212 0.7345
4.08 0.4944 0.6524 0.7685
4.10 0.5127 0.6824 0.8003
4.12 0.5306 0.7118 0.8295
4.14 0.5473 0.7418 0.8560
4.16 0.5630 0.7735 0.8799
4.18 0.5788 0.8077 0.9013
4.20 0.5966 0.8448 0.9205
4.22 0.6187 0.8847 0.9378
4.24 0.6467 0.9271 0.9542
4.26 0.6814 0.9714 0.9711
4.28 0.7225 1.0173 0.9902
4.30 0.7691 1.0646 1.0132
4.32 0.8199 1.1133 1.0413
4.34 0.8740 1.1634 1.0750
4.36 0.9312 1.2149 1.1140
4.38 0.9917 1.2674 1.1575
4.40 1.0560 1.3207 1.2048
4.42 1.1247 1.3746 1.2551
4.44 1.1979 1.4291 1.3084
4.46 1.2748 1.4847 1.3648
4.48 1.3543 1.5422 1.4248
4.50 1.4350 1.6024 1.4889
4.52 1.5156 1.6659 1.5573
4.54 1.5953 1.7329 1.6299
4.56 1.6739 1.8036 1.7058
4.58 1.7515 1.8786 1.7836
4.60 1.8286 1.9584 1.8613
4.62 1.9058 2.0439 1.9373
4.64 1.9837 2.1349 2.0104
4.66 2.0627 2.2301 2.0804
4.68 2.1432 2.3268 2.1478
4.70 2.2258 2.4211 2.2142
4.72 2.3104 2.5096 2.2810
4.74 2.3966 2.5899 2.3496
4.76 2.4834 2.6620 2.4209
4.78 2.5695 2.7280 2.4953
4.80 2.6532 2.7916 2.5729
4.82 2.7333 2.8571 2.6537
4.84 2.8090 2.9280 2.7372
4.86 2.8806 3.0059 2.8229
4.88 2.9494 3.0904 2.9097
4.90 3.0172 3.1791 2.9963
4.92 3.0865 3.2682 3.0814
4.94 3.1600 3.3536 3.1644
4.96 3.2404 3.4315 3.2445
4.98 3.3298 3.4995 3.3217
5.00 3.4297 3.5564 3.3959
5.02 3.5402 3.6029 3.4672
5.04 3.6596 3.6405 3.5360
5.06 3.7846 3.6716 3.6026
5.08 3.9101 3.6987 3.6676
5.10 4.0300 3.7241 3.7312
5.12 4.1384 3.7498 3.7932
5.14 4.2308 3.7774 3.8528
5.16 4.3041 3.8081 3.9090
5.18 4.3577 3.8427 3.9605
```

Each is summed from zero, a row standing for 0.01 eV on either side, and the table gives the photon energy by which the area reaches each value. Areas are used since the mesh leaves spikes in the curve itself.

| Area under ε₂ from zero (eV) | Reached at rest by (eV) | At 300 K, snapshots 2 and 4 (eV) | At 300 K, snapshots 6 and 8 (eV) | Shift (meV) |
| --- | --- | --- | --- | --- |
| 0.01 | 3.446 | 3.247 | 2.642 | −502 ± 302 |
| 0.03 | 3.579 | 3.419 | 2.769 | −485 ± 325 |
| 0.1 | 3.764 | 3.754 | 3.410 | −182 ± 172 |
| 0.3 | 4.212 | 4.165 | 3.997 | −131 ± 84 |
| 1 | 4.726 | 4.664 | 4.617 | −86 ± 23 |

The area in each window, in eV, shows how the motion changes the absorption there.

| Window (eV) | At rest | At 300 K |
| --- | --- | --- |
| 2.0 to 2.5 | 0.0000 | 0.0017 ± 0.0017 |
| 2.5 to 3.0 | 0.0000 | 0.0237 ± 0.0218 |
| 3.0 to 3.5 | 0.0154 | 0.0565 ± 0.0177 |
| 3.5 to 4.0 | 0.1750 | 0.1651 ± 0.0136 |
| 4.0 to 4.5 | 0.3841 | 0.4974 ± 0.0011 |
| 4.5 to 5.0 | 1.2148 | 1.2509 ± 0.0425 |

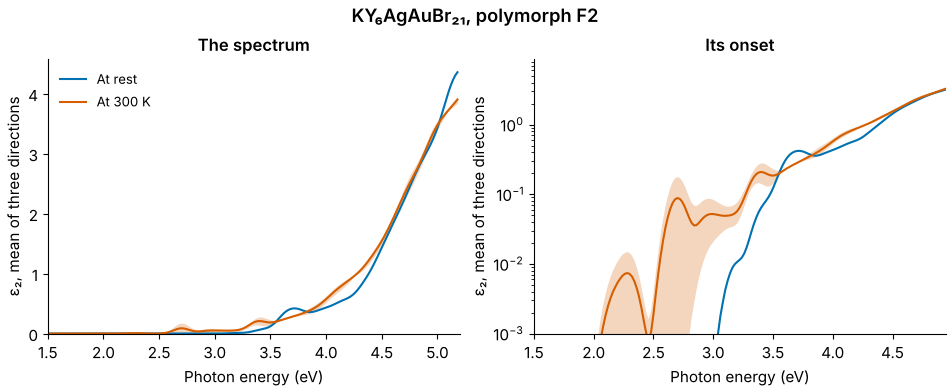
The imaginary part of the permittivity in a supercell of 60 atoms of PET-MAD's structure, at rest and displaced as at 300 K, on a linear and a logarithmic scale. The shading spans the two pairs of arrangements. Both curves have the same Gaussian smearing of 0.1 eV.

### Limits

Both curves are for PET-MAD's version of the structure, and not DFT's. At rest its gap is 3.15 eV where DFT's structure has 3.12 eV, and DFT's root mean square force on it is 0.04 eV/Å.

The mesh's least gap at rest is 3.17 eV, against 3.15 eV at the wave vectors where the gap's shift is followed. A mesh this coarse can leave false peaks in either curve, and no finer one was tried.

The smallest areas can follow the smearing's tail and each arrangement's outermost levels, whose least gaps on the mesh are 2.93, 2.94, 3.15 and 2.17 eV. Those depend on the supercell's size, so these shifts aren't the gap's.

Electrons and holes don't interact, the gap is that of r²SCAN+rVV10, and spin–orbit coupling, thermal expansion and polar waves longer than the supercell are left out.

The bars are half the difference between two pairs of arrangements, and at least one in the last digit. They cover sampling alone, and two pairs can agree by chance.

The arrangements are snapshots of classical dynamics in PET-MAD, with no zero-point motion. The farthest that an atom lies from its site in each is 0.58, 0.52, 0.60 and 0.74 Å.

### Wall time and hardware

VASP, r²SCAN+rVV10, self-consistent density and optical spectrum of a supercell of 60 atoms: 27 min of wall time in one run, on 60 virtual x86-64 CPUs of shared hosts, with one rank on each or on every other one
VASP, r²SCAN+rVV10, self-consistent density and optical spectrum of a supercell of 60 atoms: a median of 24 min of wall time each (22 to 34 over 4 runs, to the nearest minute), on 16 virtual x86-64 CPUs of shared hosts
